# Growing a film: the amorphous limit and substrates: K8MnZn2Co2Cu2PtF24, polymorph S1179

The nominal charges in K8MnZn2Co2Cu2PtF24 are K +1, Mn +2, Zn +2, Co +2, Cu +2, Pt +2 and F -1.

Five copies of S1, of 120 atoms each, were melted in the learned potential at 2500 K, which is superheated and no melting point, and held there for 8 ps. Each liquid was relaxed as it stood, and also cooled from 1875 to 500 K at 43 K/ps and then relaxed.

To melt it, the crystal was expanded and heated in steps. The slowest element's mean square displacement in each step, as the median of the five, and then in each held liquid over its second half:
```
1200 K  0.30 Å²
1600 K  0.40 Å²
2000 K  1.89 Å²
2500 K  7.31 Å²
in the liquids: 3.6 11.4 12.8 7.9 13.0 Å²
```

Energies in meV/atom at 0 K. Strongest Bragg peak (S1 has 0.94; above 0.5 not counted as a glass). Share of the nominal anions bonded to another one.
```
melt  quench   E - E(S1)  V/V(S1)  Bragg peak  paired anions
   1  at once     +110.0     1.19        0.14           0.00
   2  at once     +105.6     1.17        0.12           0.00
   3  at once     +116.8     1.22        0.12           0.00
   4  at once     +126.6     1.17        0.22           0.00
   5  at once     +106.7     1.15        0.13           0.00
   1  cooled       +84.4     1.18        0.12           0.00
   2  cooled       +80.1     1.19        0.14           0.00
   3  cooled       +88.0     1.19        0.13           0.00
   4  cooled       +91.5     1.25        0.13           0.00
   5  cooled       +86.4     1.17        0.11           0.00
at once: 5 glasses, lowest +105.6, mean +113.1, standard deviation 8.7
cooled: 5 glasses, lowest +80.1, mean +86.1, standard deviation 4.2
```

The samples are small and were cooled in picoseconds, so a real amorphous film would lie lower, and the limit is an upper bound. The standard deviation is between melts, and leaves out the error of the potential. Only lattices were compared, with nothing calculated of the interface or of reactions at it. Matches in large cells often arise by chance.

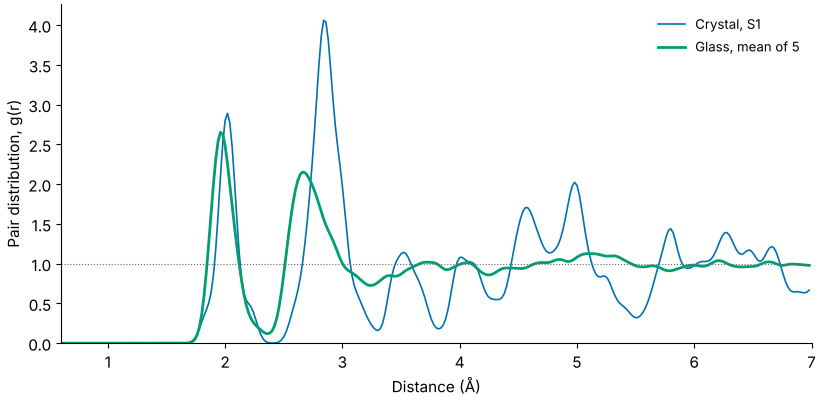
The pair distribution of all atoms in S1 and in the cooled glasses, broadened by 0.05 Å.

Each close polymorph's matches follow. Planes are indexed in the conventional cell on the first line, and a positive strain stretches the film.

```
S1179: P1, a b c 8.114 9.118 9.142, angles 113.6 90.0 116.4, from DFT
substrate  face        film plane  cells, film:substrate  area (Å²)  film's strains (%)
Ge         (0 0 1)     (0 0 1)                       1:4       63.9  -1.45 -2.10
GaAs       (0 0 1)     (0 0 1)                       1:4       63.8  -1.53 -2.18
KTaO3      (0 0 1)     (0 0 1)                       1:4       63.4  -1.85 -2.49
InP        (0 0 1)     (0 0 1)                       1:4       69.3  +2.60 +1.93
LiF        (0 0 1)     (0 0 1)                       1:8       63.3  -1.97 -2.61
CdTe       (1 1 1)     (0 1 0)                       1:4       73.7  +0.91 -1.53
substrates that match: 6 of 29
```

```
F1: P-1, a b c 5.790 8.036 11.716, angles 89.6 88.5 89.1, from DFT, at this ordering's positions with shared sites taken as one
substrate  face        film plane  cells, film:substrate  area (Å²)  film's strains (%)
MgAl2O4    (1 1 0)     (0 0 1)                       1:1       46.0  +0.65 -1.80
Ge         (1 1 0)     (0 0 1)                       1:2       45.2  -0.20 -2.63
GaAs       (1 1 0)     (0 0 1)                       1:2       45.1  -0.28 -2.71
InP        (0 0 1)     (0 1 0)                       1:4       69.3  +2.52 -0.32
LiF        (0 0 1)     (1 0 0)                      1:12       94.9  +1.87 -1.06
KTaO3      (0 0 1)     (1 0 0)                       1:6       95.1  +2.00 -0.94
substrates that match: 9 of 29, the first 6 shown
```

```
S492: P1, a b c 5.721 8.169 12.256, angles 109.4 92.6 90.2, from DFT
substrate  face        film plane  cells, film:substrate  area (Å²)  film's strains (%)
MgAl2O4    (1 1 0)     (0 0 1)                       1:1       46.0  -0.30 -1.29
Ge         (1 1 0)     (0 0 1)                       1:2       45.2  -1.15 -2.13
GaAs       (1 1 0)     (0 0 1)                       1:2       45.1  -1.23 -2.21
KTaO3      (1 1 0)     (0 0 1)                       1:2       44.8  -1.55 -2.52
InP        (1 1 0)     (0 0 1)                       1:2       49.0  +2.92 +1.90
CdTe       (1 1 1)     (1 0 0)                       1:5       92.1  -0.22 -2.19
substrates that match: 11 of 29, the first 6 shown
```

```
S400: C2, a b c 11.270 17.088 7.936, angles 90.0 134.7 90.0, from DFT
substrate  face        film plane  cells, film:substrate  area (Å²)  film's strains (%)
KTaO3      (0 0 1)     (0 1 0)                       1:4       63.4  +0.36 -0.65
GaAs       (0 0 1)     (0 1 0)                       1:4       63.8  +0.68 -0.33
Ge         (0 0 1)     (0 1 0)                       1:4       63.9  +0.76 -0.25
LiF        (0 0 1)     (0 1 0)                       1:8       63.3  +0.23 -0.77
MgAl2O4    (0 0 1)     (0 1 0)                       1:2       65.0  +1.62 +0.60
substrates that match: 9 of 29, the first 6 shown
```

```
S366: C2, a b c 19.366 5.729 9.997, angles 90.0 101.5 90.0, from DFT
substrate  face        film plane  cells, film:substrate  area (Å²)  film's strains (%)
MgAl2O4    (1 1 1)     (1 0 0)                       1:2       56.3  -0.46 -1.20
Au         (1 1 1)     (1 0 0)                       1:8       58.3  +1.29 +0.53
KTaO3      (1 1 1)     (1 0 0)                       1:2       54.9  -1.70 -2.44
Cu         (1 1 1)     (1 1 -1)                     1:20      109.8  +0.76 -1.60
MgO        (1 1 0)     (1 1 0)                       1:8       99.2  +1.95 -1.86
ZnO        (0 0 0 1)   (0 0 1)                      2:12      108.5  +0.10 -2.31
substrates that match: 13 of 29, the first 6 shown
```

```
S416: P2, a b c 8.084 5.724 11.787, angles 90.0 90.2 90.0, from DFT
substrate  face        film plane  cells, film:substrate  area (Å²)  film's strains (%)
MgAl2O4    (1 1 0)     (0 0 1)                       1:1       46.0  -0.25 -0.37
Ge         (1 1 0)     (0 0 1)                       1:2       45.2  -1.09 -1.22
GaAs       (1 1 0)     (0 0 1)                       1:2       45.1  -1.17 -1.30
KTaO3      (1 1 0)     (0 0 1)                       1:2       44.8  -1.49 -1.62
InP        (1 1 0)     (0 0 1)                       1:2       49.0  +2.98 +2.84
LiF        (0 0 1)     (1 0 -1)                     1:10       79.1  -1.46 -1.74
substrates that match: 11 of 29, the first 6 shown
```

```
S675: P1, a b c 5.711 10.006 10.007, angles 108.3 90.0 90.0, from DFT
substrate  face        film plane  cells, film:substrate  area (Å²)  film's strains (%)
MgAl2O4    (1 1 1)     (0 0 1)                       1:2       56.3  -0.14 -1.29
Au         (1 1 1)     (0 0 1)                       1:8       58.3  +1.61 +0.45
KTaO3      (1 1 1)     (0 0 1)                       1:2       54.9  -1.39 -2.52
GaAs       (1 1 0)     (0 1 -1)                      1:3       67.7  +2.25 -1.07
Ge         (1 1 0)     (0 1 -1)                      1:3       67.8  +2.33 -0.99
ZnO        (0 0 0 1)   (0 1 1)                      1:10       90.4  -0.41 -2.01
substrates that match: 15 of 29, the first 6 shown
```

```
S696: P2/m, a b c 7.982 8.492 7.986, angles 90.0 90.0 90.0, from DFT
substrate  face        film plane  cells, film:substrate  area (Å²)  film's strains (%)
GaAs       (0 0 1)     (0 1 0)                       1:4       63.8  +0.10 +0.04
Ge         (0 0 1)     (0 1 0)                       1:4       63.9  +0.18 +0.13
KTaO3      (0 0 1)     (0 1 0)                       1:4       63.4  -0.23 -0.28
LiF        (0 0 1)     (0 1 0)                       1:8       63.3  -0.35 -0.40
MgAl2O4    (0 0 1)     (0 1 0)                       1:2       65.0  +1.03 +0.98
substrates that match: 8 of 29, the first 6 shown
```

```
S147: P1, a b c 5.811 7.982 11.902, angles 89.6 83.3 89.2, from DFT
substrate  face        film plane  cells, film:substrate  area (Å²)  film's strains (%)
MgAl2O4    (1 1 0)     (0 0 1)                       1:1       46.0  +1.21 -2.02
Ge         (1 1 0)     (0 0 1)                       1:2       45.2  +0.35 -2.85
GaAs       (1 1 0)     (0 0 1)                       1:2       45.1  +0.27 -2.93
LiF        (0 0 1)     (1 0 0)                      1:12       94.9  +0.42 -0.52
KTaO3      (0 0 1)     (1 0 0)                       1:6       95.1  +0.54 -0.40
NaCl       (0 0 1)     (0 0 1)                       2:6       92.4  +1.50 -1.80
substrates that match: 8 of 29, the first 6 shown
```

Those substrates' conventional cells, in Å, as relaxed in r²SCAN+rVV10:
```
Ge       Fd-3m     5.654 5.654 5.654
GaAs     F-43m     5.649 5.649 5.649
KTaO3    Pm-3m     3.982 3.982 3.982
InP      F-43m     5.887 5.887 5.887
LiF      Fm-3m     3.977 3.977 3.977
CdTe     F-43m     6.523 6.523 6.523
MgAl2O4  Fd-3m     8.064 8.064 8.064
Au       Fm-3m     4.103 4.103 4.103
Cu       Fm-3m     3.561 3.561 3.561
MgO      Fm-3m     4.187 4.187 4.187
ZnO      P6_3mc    3.231 3.231 5.201
NaCl     Fm-3m     5.551 5.551 5.551
```
